# The orderings of NaB4SbF16 on framework F2

The nominal charges in NaB4SbF16 are Na +1, B +3, Sb +3 and F -1. This lists ways in which its elements can be arranged on one framework, each relaxed, atoms and cell together. These energies come from a learned interatomic potential, not from DFT, and are for static structures at zero pressure.

Framework F2 was taken from state S9. In its cell of 44 atoms, B and Sb share sites, which gives 45 arrangements. With the shared sites taken as alike it has space group P1, and 1 symmetry operations map the cell on itself. Symmetry leaves 45 distinct ones, and all were relaxed. In 32 the atoms left the framework as they relaxed.

The mean cell, in Å and degrees: a 4.823, b 9.777, c 12.831, α 80.0, β 89.8, γ 88.7
Its other atoms, in fractional coordinates:
Na 0.611 0.284 0.231
Na 0.097 0.295 0.713
F 0.962 0.689 0.492
F 0.203 0.667 0.204
F 0.240 0.420 0.272
F 0.258 0.907 0.249
F 0.082 0.913 0.063
F 0.418 0.076 0.110
F 0.733 0.281 0.414
F 0.953 0.286 0.058
F 0.703 0.770 0.338
F 0.389 0.361 0.067
F 0.034 0.969 0.441
F 0.901 0.095 0.261
F 0.523 0.527 0.451
F 0.822 0.497 0.204
F 0.967 0.555 0.362
F 0.337 0.122 0.325
F 0.433 0.699 0.981
F 0.679 0.681 0.689
F 0.830 0.458 0.770
F 0.753 0.919 0.725
F 0.611 0.920 0.556
F 0.933 0.072 0.605
F 0.250 0.281 0.921
F 0.852 0.369 0.562
F 0.180 0.745 0.831
F 0.445 0.263 0.554
F 0.558 0.980 0.946
F 0.274 0.079 0.787
F 0.090 0.559 0.955
F 0.391 0.475 0.702
F 0.486 0.555 0.859
F 0.711 0.163 0.800
The shared sites:
1 0.762 0.660 0.428
2 0.181 0.325 0.010
3 0.062 0.534 0.248
4 0.119 0.029 0.327
5 0.281 0.652 0.910
6 0.643 0.329 0.503
7 0.600 0.545 0.744
8 0.544 0.043 0.828
9 0.384 0.910 0.119
10 0.835 0.944 0.612

Each line gives the elements on the shared sites in that order, the space group before relaxing if it isn't P1, the number of arrangements that symmetry makes the same as this one, the relaxed volume in Å³/atom, and the energy in meV per atom above the lowest state of NaB4SbF16 that the search found. 

B B Sb B Sb B B B B B, ×1, 13.89, +29.0, left the framework
B Sb B B B B B B Sb B, ×1, 13.68, +19.3, left the framework
B Sb B B B B B Sb B B, ×1, 13.86, +38.6, left the framework
B B B B B B B Sb Sb B, ×1, 12.87, +17.6
B B B Sb B B Sb B B B, ×1, 14.67, +40.9, left the framework
Sb B Sb B B B B B B B, ×1, 13.71, +25.2, left the framework
B B B B B Sb B B Sb B, ×1, 13.68, +27.1
Sb B B B Sb B B B B B, ×1, 13.75, +37.3
B Sb B B B Sb B B B B, ×1, 14.52, +29.3, left the framework
B B B B B Sb B Sb B B, ×1, 14.05, +32.0, left the framework
Sb B B Sb B B B B B B, ×1, 14.13, +30.9, left the framework
B B B B B Sb B B B Sb, ×1, 13.57, +25.9, left the framework
Sb B B B B B Sb B B B, ×1, 14.18, +31.2, left the framework
B Sb B B B B B B B Sb, ×1, 13.74, +26.9
B B Sb Sb B B B B B B, ×1, 14.92, +33.7, left the framework
B B B Sb Sb B B B B B, ×1, 14.15, +28.7, left the framework
B B B B B B B B Sb Sb, ×1, 12.86, +4.6
B B B B Sb B Sb B B B, ×1, 13.27, +28.0, left the framework
B B Sb B B B Sb B B B, ×1, 14.22, +28.4, left the framework
B B B B B B B Sb B Sb, ×1, 13.43, +23.8
B B B B B Sb Sb B B B, ×1, 14.40, +34.1, left the framework
Sb B B B B B B B B Sb, ×1, 13.81, +29.1, left the framework
B B B Sb B Sb B B B B, ×1, 13.98, +36.1, left the framework
B B B B B B Sb B Sb B, ×1, 14.78, +38.3, left the framework
B B B Sb B B B Sb B B, ×1, 13.53, +28.5, left the framework
B Sb B B B B Sb B B B, ×1, 15.52, +48.5, left the framework
B Sb B Sb B B B B B B, ×1, 14.14, +26.3, left the framework
B B B B B B Sb Sb B B, ×1, 14.41, +36.3, left the framework
B B Sb B B B B B B Sb, ×1, 13.21, +18.6
B B B B Sb B B B B Sb, ×1, 13.26, +26.3
B B B Sb B B B B Sb B, ×1, 14.42, +33.5, left the framework
B B B B Sb B B Sb B B, ×1, 13.84, +30.9, left the framework
B B Sb B B B B Sb B B, ×1, 13.54, +30.5, left the framework
B B B B B B Sb B B Sb, ×1, 13.96, +27.1, left the framework
B B B Sb B B B B B Sb, ×1, 13.07, +18.1
B B B B Sb B B B Sb B, ×1, 13.61, +29.1
Sb B B B B Sb B B B B, ×1, 14.41, +31.3, left the framework
B B Sb B B B B B Sb B, ×1, 14.01, +27.5, left the framework
B Sb Sb B B B B B B B, ×1, 14.45, +27.7, left the framework
B Sb B B Sb B B B B B, ×1, 14.10, +35.6, left the framework
Sb B B B B B B Sb B B, ×1, 13.75, +38.4, left the framework
B B Sb B B Sb B B B B, ×1, 14.42, +48.5, left the framework
B B B B Sb Sb B B B B, ×1, 13.83, +33.8
Sb B B B B B B B Sb B, ×1, 13.78, +27.1
Sb Sb B B B B B B B B, ×1, 13.99, +33.9

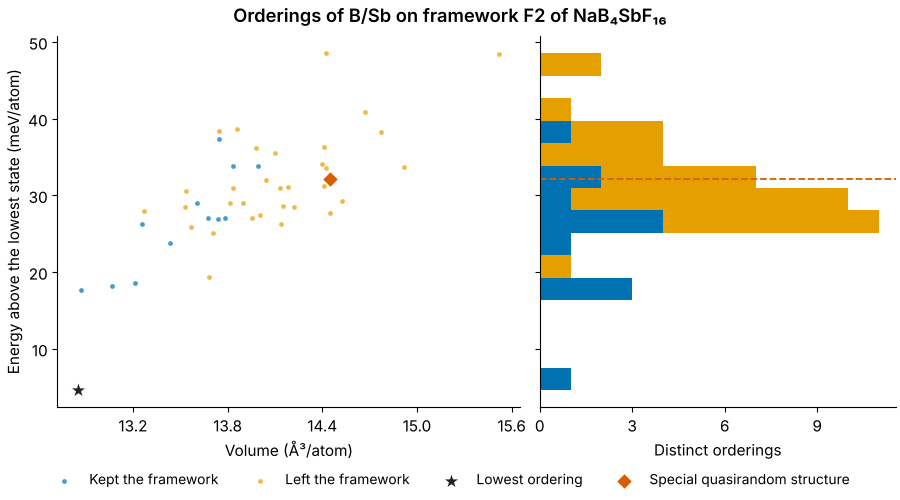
The 45 distinct orderings of B/Sb in the 44-atom cell of framework F2 lie from +4.6 to +48.5 meV/atom once relaxed. The special quasirandom structure lies at +32.2. The mean over all arrangements is +30.1. In 32 the atoms left the framework.
